# Molecular dynamics: survival, melting and thermal motion: MgGa2Ge20, polymorph F1

MgGa2Ge20 is treated as an alloy, with no charges.

Classical molecular dynamics in a learned interatomic potential, by velocity Verlet with stochastic rescaling of the velocities and of the cell, which sample the constant-temperature, constant-pressure ensemble. It asks whether the structure survives heat, where it melts, and how its atoms move. The nuclei are classical, which overstates the heat capacity and the expansion of light or stiffly bound atoms near room temperature, and understates their motion. The potential has no explicit electrons. The runs last tens of picoseconds in small boxes, so surviving them shows that nothing happens quickly, and says nothing of slow decomposition.

Polymorph F1 has several orderings. Only F1-1 was run, and it stands for orderings that have 98% of the weight at 300 K. No run is long enough for the orderings to come to equilibrium, so each keeps the one that it began with unless atoms are seen to move.

## The box

Relaxed again in the learned potential, the cell has 23 atoms, with a = 4.033, b = 4.033 and c = 36.394 Å, α = 93.2°, β = 90.0° and γ = 60.0°. Its volume is 22.246 Å³ per atom, 1.2% less than in r²SCAN+rVV10. This is the smallest cell with its shortest edges, and all directions below refer to it.

| Atom | Element | x | y | z |
| --- | --- | --- | --- | --- |
| 1 | Mg | 0.9064 | 0.1872 | 0.2808 |
| 2 | Ga | 0.5523 | 0.8954 | 0.3431 |
| 3 | Ga | 0.5939 | 0.8123 | 0.2184 |
| 4 | Ge | 0.6836 | 0.6329 | 0.9493 |
| 5 | Ge | 0.7436 | 0.5129 | 0.7693 |
| 6 | Ge | 0.4626 | 0.0748 | 0.6122 |
| 7 | Ge | 0.8332 | 0.3336 | 0.5004 |
| 8 | Ge | 0.2269 | 0.5462 | 0.3192 |
| 9 | Ge | 0.6164 | 0.7673 | 0.1509 |
| 10 | Ge | 0.2526 | 0.4949 | 0.2423 |
| 11 | Ge | 0.5298 | 0.9404 | 0.4106 |
| 12 | Ge | 0.1591 | 0.6817 | 0.5226 |
| 13 | Ge | 0.8557 | 0.2886 | 0.4329 |
| 14 | Ge | 0.9796 | 0.0407 | 0.0611 |
| 15 | Ge | 0.9571 | 0.0858 | 0.1286 |
| 16 | Ge | 0.3428 | 0.3143 | 0.9715 |
| 17 | Ge | 0.7660 | 0.4679 | 0.7019 |
| 18 | Ge | 0.3203 | 0.3593 | 0.0390 |
| 19 | Ge | 0.0695 | 0.8610 | 0.7916 |
| 20 | Ge | 0.0468 | 0.9064 | 0.8596 |
| 21 | Ge | 0.7060 | 0.5879 | 0.8819 |
| 22 | Ge | 0.1366 | 0.7267 | 0.5901 |
| 23 | Ge | 0.4401 | 0.1198 | 0.6797 |

It was repeated 4×4×1 times, which gives 368 atoms and a box 13.9 Å wide at its narrowest. The time step was 3 fs, set by the lightest atom.

## Heating until it flows

Three independent runs began at 100 K and were heated at 20 K/ps at zero pressure, with the cell free to change size and shape. The first run's table has every element. Each row is a mean over 2 ps. An element's order is the projection of its 20 strongest Bragg amplitudes on those of the crystal at rest, Re Σ F(hkl) F₀(hkl)* / Σ |F₀(hkl)|². Vibration lowers it gently, and melting takes it to 0. Its move is the mean squared shift, in Å², of its atoms' mean positions since two rows before. The order counts as lost from where its mean over the atoms stays under 0.25, which sliding layers or turning groups can bring about too. The box flows from where every element's move stays over 1.5 Å².

| T (K) | Enthalpy (meV/atom) | V (Å³/atom) | Mg order | Ga order | Ge order | Mean order | Mg move | Ga move | Ge move |
| --- | --- | --- | --- | --- | --- | --- | --- | --- | --- |
| 120 | 0.0 | 22.283 | 0.99 | 0.99 | 0.98 | 0.99 | 0.00 | 0.00 | 0.00 |
| 160 | 8.5 | 22.306 | 0.99 | 0.99 | 0.98 | 0.98 | 0.00 | 0.00 | 0.00 |
| 199 | 19.1 | 22.351 | 0.99 | 0.99 | 0.97 | 0.98 | 0.00 | 0.00 | 0.00 |
| 239 | 32.0 | 22.362 | 0.99 | 0.98 | 0.97 | 0.97 | 0.00 | 0.00 | 0.00 |
| 279 | 41.3 | 22.357 | 0.98 | 0.98 | 0.96 | 0.96 | 0.00 | 0.00 | 0.00 |
| 319 | 53.4 | 22.418 | 0.98 | 0.98 | 0.96 | 0.96 | 0.00 | 0.00 | 0.00 |
| 358 | 59.2 | 22.389 | 0.98 | 0.98 | 0.95 | 0.96 | 0.00 | 0.00 | 0.00 |
| 398 | 74.1 | 22.445 | 0.97 | 0.97 | 0.95 | 0.95 | 0.00 | 0.00 | 0.00 |
| 438 | 83.1 | 22.486 | 0.98 | 0.97 | 0.94 | 0.95 | 0.00 | 0.00 | 0.00 |
| 478 | 97.4 | 22.535 | 0.97 | 0.97 | 0.93 | 0.94 | 0.00 | 0.00 | 0.00 |
| 518 | 105.0 | 22.550 | 0.97 | 0.97 | 0.93 | 0.94 | 0.00 | 0.00 | 0.00 |
| 557 | 116.6 | 22.578 | 0.97 | 0.96 | 0.92 | 0.93 | 0.01 | 0.00 | 0.00 |
| 597 | 125.2 | 22.562 | 0.96 | 0.96 | 0.92 | 0.92 | 0.01 | 0.00 | 0.00 |
| 637 | 135.6 | 22.607 | 0.96 | 0.96 | 0.92 | 0.92 | 0.01 | 0.00 | 0.00 |
| 677 | 146.8 | 22.562 | 0.95 | 0.95 | 0.91 | 0.91 | 0.01 | 0.00 | 0.00 |
| 716 | 157.8 | 22.559 | 0.95 | 0.95 | 0.90 | 0.91 | 0.01 | 0.00 | 0.00 |
| 756 | 170.5 | 22.512 | 0.95 | 0.94 | 0.90 | 0.90 | 0.03 | 0.00 | 0.00 |
| 796 | 178.0 | 22.679 | 0.95 | 0.95 | 0.90 | 0.90 | 0.01 | 0.00 | 0.00 |
| 836 | 187.9 | 22.667 | 0.94 | 0.94 | 0.88 | 0.89 | 0.01 | 0.00 | 0.00 |
| 876 | 197.4 | 22.777 | 0.93 | 0.93 | 0.88 | 0.89 | 0.01 | 0.00 | 0.00 |
| 915 | 210.3 | 22.729 | 0.94 | 0.93 | 0.87 | 0.88 | 0.03 | 0.00 | 0.00 |
| 955 | 222.5 | 22.745 | 0.93 | 0.93 | 0.86 | 0.87 | 0.02 | 0.00 | 0.00 |
| 995 | 239.9 | 22.874 | 0.92 | 0.92 | 0.85 | 0.86 | 0.04 | 0.01 | 0.00 |
| 1035 | 249.7 | 22.768 | 0.93 | 0.92 | 0.85 | 0.86 | 0.03 | 0.01 | 0.00 |
| 1074 | 265.6 | 22.923 | 0.92 | 0.93 | 0.84 | 0.85 | 0.03 | 0.01 | 0.00 |
| 1114 | 274.6 | 22.719 | 0.91 | 0.91 | 0.83 | 0.84 | 0.03 | 0.01 | 0.00 |
| 1154 | 286.3 | 22.843 | 0.91 | 0.90 | 0.83 | 0.84 | 0.03 | 0.01 | 0.00 |
| 1194 | 303.6 | 22.872 | 0.89 | 0.87 | 0.81 | 0.82 | 0.06 | 0.01 | 0.01 |
| 1234 | 319.8 | 22.941 | 0.87 | 0.87 | 0.80 | 0.81 | 0.05 | 0.01 | 0.01 |
| 1273 | 334.7 | 23.010 | 0.86 | 0.83 | 0.77 | 0.78 | 0.09 | 0.05 | 0.01 |
| 1313 | 348.0 | 23.176 | 0.84 | 0.82 | 0.75 | 0.76 | 0.08 | 0.05 | 0.01 |
| 1353 | 353.2 | 23.050 | 0.85 | 0.83 | 0.74 | 0.76 | 0.10 | 0.06 | 0.02 |
| 1393 | 379.5 | 23.185 | 0.80 | 0.76 | 0.72 | 0.73 | 0.10 | 0.11 | 0.02 |
| 1433 | 412.1 | 23.204 | 0.52 | 0.34 | 0.65 | 0.62 | 1.50 | 3.60 | 0.28 |
| 1472 | 435.2 | 23.198 | 0.22 | 0.15 | 0.59 | 0.53 | 9.82 | 16.87 | 1.15 |
| 1512 | 489.8 | 23.054 | 0.18 | 0.12 | 0.54 | 0.48 | 21.08 | 19.02 | 2.62 |
| 1552 | 544.0 | 22.958 | 0.16 | 0.09 | 0.42 | 0.38 | 19.91 | 19.30 | 4.75 |
| 1592 | 610.9 | 22.832 | 0.11 | 0.05 | 0.28 | 0.25 | 16.95 | 18.42 | 7.64 |
| 1631 | 683.5 | 22.821 | 0.01 | 0.06 | 0.06 | 0.06 | 32.86 | 36.43 | 19.32 |
| 1671 | 716.3 | 22.909 | 0.05 | 0.04 | 0.01 | 0.01 | 43.85 | 50.77 | 33.65 |
| 1711 | 719.1 | 22.656 | 0.05 | 0.06 | 0.01 | 0.01 | 40.61 | 49.03 | 42.06 |
| 1751 | 731.6 | 22.752 | 0.02 | 0.02 | 0.00 | 0.01 | 45.76 | 44.67 | 41.28 |
| 1791 | 744.5 | 22.962 | 0.06 | -0.01 | 0.00 | 0.00 | 42.93 | 41.16 | 42.32 |

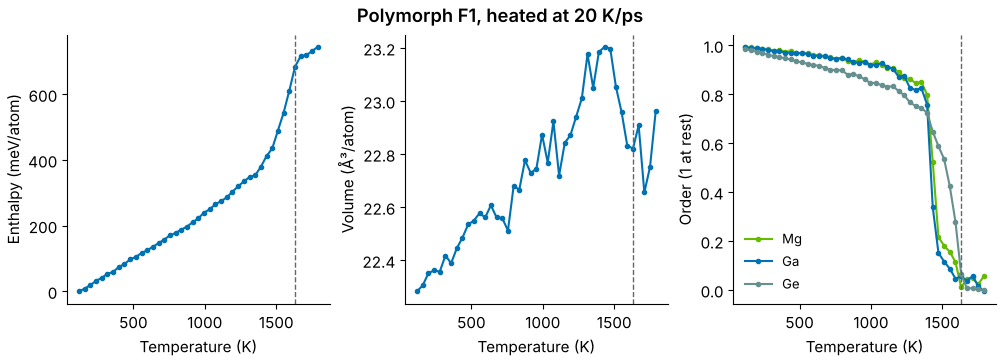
The enthalpy (from the first point), volume and each element's order as polymorph F1 is heated at 20 K/ps in the learned potential. The dashed line, at 1631 K, is where the order's mean over the atoms falls under 0.25 for good.

Heated at 20 K/ps, the crystal lost its order at about 1631 K, and all its atoms flowed from about 1512 K. A perfect crystal with no surface superheats at this rate, so it would melt below where it flowed.

Another run, with the order's mean over the atoms, and the least move among the elements:

| T (K) | Enthalpy (meV/atom) | V (Å³/atom) | Mean order | Move |
| --- | --- | --- | --- | --- |
| 120 | 0.0 | 22.335 | 0.99 | 0.00 |
| 160 | 8.9 | 22.294 | 0.98 | 0.00 |
| 199 | 20.3 | 22.336 | 0.98 | 0.00 |
| 239 | 31.9 | 22.366 | 0.97 | 0.00 |
| 279 | 42.2 | 22.370 | 0.97 | 0.00 |
| 319 | 52.9 | 22.415 | 0.96 | 0.00 |
| 358 | 58.8 | 22.430 | 0.96 | 0.00 |
| 398 | 72.9 | 22.445 | 0.95 | 0.00 |
| 438 | 83.0 | 22.546 | 0.95 | 0.00 |
| 478 | 93.3 | 22.457 | 0.94 | 0.00 |
| 518 | 104.5 | 22.475 | 0.93 | 0.00 |
| 557 | 111.5 | 22.535 | 0.93 | 0.00 |
| 597 | 124.0 | 22.543 | 0.92 | 0.00 |
| 637 | 133.3 | 22.573 | 0.92 | 0.00 |
| 677 | 149.7 | 22.570 | 0.91 | 0.00 |
| 716 | 166.0 | 22.584 | 0.90 | 0.00 |
| 756 | 173.3 | 22.601 | 0.89 | 0.00 |
| 796 | 186.9 | 22.680 | 0.89 | 0.00 |
| 836 | 199.2 | 22.742 | 0.88 | 0.00 |
| 876 | 198.8 | 22.700 | 0.88 | 0.00 |
| 915 | 212.2 | 22.806 | 0.88 | 0.00 |
| 955 | 225.8 | 22.742 | 0.87 | 0.00 |
| 995 | 247.6 | 22.912 | 0.85 | 0.00 |
| 1035 | 249.8 | 22.792 | 0.84 | 0.01 |
| 1074 | 260.2 | 22.790 | 0.85 | 0.01 |
| 1114 | 270.8 | 22.884 | 0.85 | 0.00 |
| 1154 | 279.3 | 22.821 | 0.84 | 0.01 |
| 1194 | 308.6 | 22.979 | 0.83 | 0.00 |
| 1234 | 316.8 | 23.010 | 0.82 | 0.01 |
| 1273 | 345.8 | 22.997 | 0.77 | 0.02 |
| 1313 | 375.5 | 23.058 | 0.68 | 0.09 |
| 1353 | 382.6 | 23.190 | 0.52 | 0.35 |
| 1393 | 399.7 | 23.134 | 0.47 | 0.97 |
| 1433 | 437.8 | 23.051 | 0.43 | 1.41 |
| 1472 | 471.9 | 23.054 | 0.35 | 2.16 |
| 1512 | 546.2 | 22.946 | 0.29 | 5.65 |
| 1552 | 634.5 | 22.989 | 0.15 | 15.60 |
| 1592 | 692.8 | 22.584 | 0.01 | 25.30 |
| 1631 | 713.4 | 22.620 | 0.01 | 26.24 |
| 1671 | 710.3 | 22.720 | 0.00 | 30.85 |
| 1711 | 724.8 | 22.705 | 0.00 | 35.82 |

Another run, with the order's mean over the atoms, and the least move among the elements:

| T (K) | Enthalpy (meV/atom) | V (Å³/atom) | Mean order | Move |
| --- | --- | --- | --- | --- |
| 120 | 0.0 | 22.286 | 0.99 | 0.00 |
| 160 | 10.5 | 22.302 | 0.98 | 0.00 |
| 199 | 20.1 | 22.327 | 0.97 | 0.00 |
| 239 | 29.7 | 22.324 | 0.97 | 0.00 |
| 279 | 40.7 | 22.368 | 0.97 | 0.00 |
| 319 | 52.6 | 22.382 | 0.96 | 0.00 |
| 358 | 64.1 | 22.409 | 0.96 | 0.00 |
| 398 | 71.0 | 22.475 | 0.95 | 0.00 |
| 438 | 83.5 | 22.487 | 0.95 | 0.00 |
| 478 | 94.2 | 22.460 | 0.94 | 0.00 |
| 518 | 103.6 | 22.544 | 0.93 | 0.00 |
| 557 | 116.2 | 22.540 | 0.93 | 0.00 |
| 597 | 126.0 | 22.521 | 0.93 | 0.00 |
| 637 | 145.0 | 22.583 | 0.92 | 0.00 |
| 677 | 154.5 | 22.699 | 0.91 | 0.00 |
| 716 | 161.3 | 22.694 | 0.91 | 0.00 |
| 756 | 173.6 | 22.621 | 0.90 | 0.00 |
| 796 | 180.3 | 22.625 | 0.90 | 0.00 |
| 836 | 191.7 | 22.757 | 0.89 | 0.00 |
| 876 | 201.8 | 22.783 | 0.89 | 0.00 |
| 915 | 209.8 | 22.619 | 0.89 | 0.00 |
| 955 | 227.0 | 22.681 | 0.87 | 0.00 |
| 995 | 243.2 | 22.777 | 0.86 | 0.00 |
| 1035 | 253.6 | 22.944 | 0.86 | 0.00 |
| 1074 | 263.9 | 22.909 | 0.85 | 0.00 |
| 1114 | 284.9 | 22.971 | 0.84 | 0.00 |
| 1154 | 282.3 | 22.881 | 0.84 | 0.01 |
| 1194 | 304.4 | 22.972 | 0.83 | 0.01 |
| 1234 | 318.7 | 23.025 | 0.82 | 0.01 |
| 1273 | 342.2 | 23.129 | 0.80 | 0.01 |
| 1313 | 326.5 | 22.990 | 0.81 | 0.01 |
| 1353 | 344.7 | 23.044 | 0.79 | 0.01 |
| 1393 | 367.4 | 22.957 | 0.78 | 0.01 |
| 1433 | 395.2 | 23.178 | 0.74 | 0.01 |
| 1472 | 394.1 | 23.040 | 0.75 | 0.03 |
| 1512 | 422.1 | 23.125 | 0.64 | 0.10 |
| 1552 | 492.2 | 23.102 | 0.45 | 1.00 |
| 1592 | 566.4 | 23.036 | 0.33 | 4.06 |
| 1631 | 675.2 | 22.737 | 0.09 | 11.70 |
| 1671 | 707.1 | 22.527 | 0.00 | 28.90 |
| 1711 | 717.7 | 22.595 | 0.01 | 39.78 |
| 1751 | 740.1 | 22.926 | 0.00 | 35.68 |
| 1791 | 751.5 | 23.042 | 0.00 | 44.65 |

Read in the same way, the runs give:

| Run | Order lost (K) | Flows (K) |
| --- | --- | --- |
| 1 | 1631 | 1512 |
| 2 | 1552 | 1472 |
| 3 | 1631 | 1592 |

Over 3 independent heating runs the order was lost at 1605 ± 27 K. That error is the runs' scatter, and leaves out the potential's own. It is the standard error of the mean, or half the step between rows if that is larger.

## The crystal beside its own melt

A second copy of the box was melted, and cooled to 1150 K. That melt and the crystal were each followed there for 8 ps at zero pressure. The enthalpy is from the crystal at rest. Errors are from five blocks, and are doubled, since blocks so short are correlated.

|  | Enthalpy (meV/atom) | V (Å³/atom) |
| --- | --- | --- |
| Crystal | 315.7 ± 4.2 | 22.914 ± 0.084 |
| Melt | 613.1 ± 5.7 | 21.724 ± 0.075 |

So the heat of melting at that temperature is 613.1 − 315.7 = 297 ± 7 meV per atom, and the volume changes by 21.724/22.914 − 1 = -5%. A melt that is thick at that temperature may not have had time to settle, which those errors leave out.

A surface takes away the barrier to melting, so such a melt was stacked on a slab of the crystal 73.4 Å thick, cut across the c axis where that leaves the least dipole. That gave 1104 atoms, 109.3 Å long, with two interfaces of 229 Å². Copies settled for 4 ps at each temperature and then ran for 40 ps at zero pressure. Melting takes up heat and freezing gives it out, so the enthalpy shows which side grows. The table has it in meV per atom, from the mean of each run's first three values.

| Time (ps) | 910 K | 1030 K | 1140 K | 1260 K | 1370 K | 1480 K |
| --- | --- | --- | --- | --- | --- | --- |
| 1 | -1.2 | -1.2 | -0.9 | -2.1 | -0.1 | -27.8 |
| 3 | 1.9 | 0.3 | 0.1 | 1.9 | -3.9 | 1.0 |
| 5 | -0.7 | 0.9 | 0.9 | 0.2 | 4.0 | 26.8 |
| 7 | -9.0 | 2.2 | 4.1 | 0.7 | 7.6 | 41.9 |
| 9 | -12.2 | 2.3 | -2.1 | -3.5 | 9.8 | 50.8 |
| 11 | -10.7 | -1.8 | 5.0 | -5.7 | 18.5 | 43.7 |
| 13 | -13.4 | 6.4 | 5.3 | 1.6 | 39.5 | 50.0 |
| 15 | -15.5 | 2.9 | 9.5 | 3.8 | 54.7 | 58.3 |
| 17 | -11.4 | -1.2 | 4.5 | 10.7 | 61.1 | 63.5 |
| 19 | -14.1 | 2.6 | 1.6 | 4.4 | 60.2 | 73.7 |
| 21 | -18.0 | 1.0 | 1.2 | 8.8 | 65.5 | 76.8 |
| 23 | -20.3 | 0.6 | 3.3 | 15.1 | 83.5 | 77.5 |
| 25 | -20.3 | -3.5 | -3.7 | 18.1 | 86.8 | 87.4 |
| 27 | -27.7 | -2.6 | -9.7 | 21.0 | 87.7 | 88.8 |
| 29 | -22.2 | 0.8 | 2.2 | 16.2 | 90.9 | 84.9 |
| 31 | -17.2 | -1.6 | 9.8 | 24.5 | 84.4 | 88.5 |
| 33 | -29.9 | 6.9 | -0.9 | 18.5 | 88.4 | 96.3 |
| 35 | -26.8 | 4.6 | 7.3 | 17.5 | 96.2 | 104.4 |
| 37 | -32.3 | -2.0 | 5.0 | 17.5 | 98.9 | 100.6 |
| 39 | -37.8 | 3.8 | -1.3 | 20.4 | 96.5 | 100.3 |

The mean of the last three values, over the heat of melting of 297 meV per atom, is the run's rise, which is about the share of the box that melted between those times. It misses what melted sooner, so it can be small in a hot run whose slab has gone. Its error is from the scatter between successive values, taken 1.6 times since they are correlated. The table also gives the share of each element's atoms in the slab that ended within 1.5 Å of where they began, and the share of the melt's atoms within 0.7 Å of the crystal's lattice, carried on beyond its faces, at the start and at the end. A run melts if its rise is over 6% and over twice its error. If instead no element kept 30% of its places, its slab counts as gone, by melting while it settled, provided that a colder run melted. Otherwise it has only left its places, as sliding would do too. It grows if half the melt ends on the lattice, or if the enthalpy fell by 6% and the share on the lattice rose by 10 points, since a cold melt also gives out heat by relaxing.

| T (K) | Rise (%) | Mg kept (%) | Ga kept (%) | Ge kept (%) | Melt on the lattice (%) | Verdict |
| --- | --- | --- | --- | --- | --- | --- |
| 910 | -11 ± 1 | 100 | 100 | 100 | 11 to 14 | steady |
| 1030 | 1 ± 1 | 100 | 100 | 100 | 11 to 8 | steady |
| 1140 | 1 ± 2 | 100 | 100 | 99 | 7 to 9 | steady |
| 1260 | 6 ± 1 | 100 | 100 | 90 | 6 to 6 | melts |
| 1370 | 33 ± 2 | 0 | 0 | 39 | 4 to 6 | melts |
| 1480 | 34 ± 3 | 0 | 0 | 21 | 6 to 4 | melts |

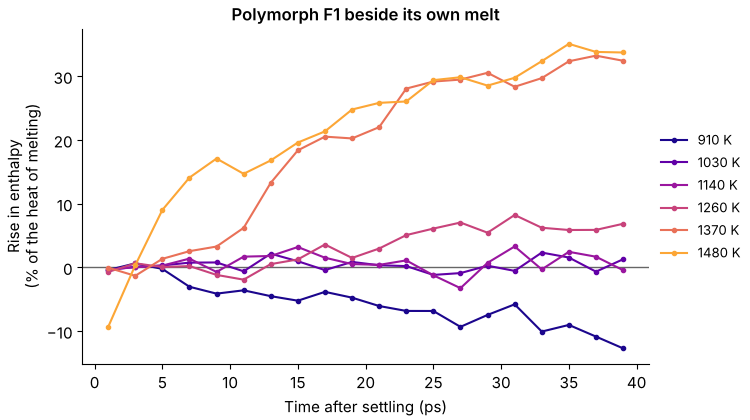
The enthalpy of a box of polymorph F1 and its melt against time, at 6 temperatures, from each run's start and as a share of the heat of melting. A rising line is melting, and a falling one is growth or a relaxing melt. A level line is a slab that neither melts nor grows, or one that has already gone.

Beside its own melt it melted from 1260 K, and at 1140 K did not clearly melt in 40 ps. It was never seen to grow, so the melting point may be well below 1260 K, and below runs in which the slab stood. A complex crystal grows far more slowly than it melts, and a slab this thin can melt a little below the bulk. This is melting to a liquid of the same composition, and a real sample may first split into other compounds, which takes longer than any of these runs.

## Runs at fixed temperatures

Independent runs began from the crystal at rest. Each settled for 10 ps and was measured for 20 ps at zero pressure, and then ran for 20 ps in its mean cell with a weak thermostat, so that the vibrations are undisturbed. The temperatures were chosen from the runs above. The enthalpy is measured from the crystal at rest, and errors are from five blocks.

| T set (K) | T found (K) | Enthalpy (meV/atom) | V (Å³/atom) | a (Å) | b (Å) | c (Å) | α (°) | β (°) | γ (°) |
| --- | --- | --- | --- | --- | --- | --- | --- | --- | --- |
| 300 | 298 | 78.2 ± 0.7 | 22.421 ± 0.004 | 4.043 ± 0.001 | 4.044 ± 0.001 | 36.492 ± 0.007 | 93.13 ± 0.04 | 89.99 ± 0.04 | 59.99 ± 0.01 |
| 500 | 500 | 132.4 ± 0.8 | 22.509 ± 0.010 | 4.047 ± 0.001 | 4.046 ± 0.002 | 36.588 ± 0.016 | 93.12 ± 0.05 | 89.86 ± 0.04 | 59.98 ± 0.03 |
| 725 | 730 | 195.6 ± 2.2 | 22.626 ± 0.017 | 4.052 ± 0.003 | 4.052 ± 0.004 | 36.672 ± 0.023 | 93.14 ± 0.05 | 89.95 ± 0.06 | 60.01 ± 0.07 |
| 950 | 956 | 260.5 ± 2.9 | 22.782 ± 0.018 | 4.063 ± 0.002 | 4.061 ± 0.003 | 36.785 ± 0.027 | 93.16 ± 0.03 | 90.07 ± 0.04 | 59.89 ± 0.11 |
| 1150 | 1146 | 318.4 ± 0.8 | 22.943 ± 0.016 | 4.061 ± 0.003 | 4.064 ± 0.002 | 36.954 ± 0.033 | 93.08 ± 0.16 | 90.08 ± 0.04 | 60.09 ± 0.05 |

A run that is still changing shows a drift. These are successive tenths of each measured stretch, as the enthalpy in meV per atom and V in Å³ per atom.

| Tenth | 300 K | 500 K | 725 K | 950 K | 1150 K |
| --- | --- | --- | --- | --- | --- |
| 1 | 79.3, 22.414 | 134.4, 22.498 | 195.4, 22.560 | 258.0, 22.760 | 318.3, 22.797 |
| 2 | 78.1, 22.454 | 134.2, 22.536 | 207.7, 22.632 | 263.2, 22.706 | 318.4, 23.004 |
| 3 | 77.2, 22.412 | 128.0, 22.519 | 201.4, 22.663 | 261.7, 22.814 | 310.3, 22.994 |
| 4 | 76.4, 22.419 | 133.8, 22.447 | 197.7, 22.661 | 262.3, 22.848 | 322.1, 22.886 |
| 5 | 79.5, 22.397 | 133.0, 22.491 | 193.9, 22.678 | 253.9, 22.759 | 327.1, 22.954 |
| 6 | 81.6, 22.446 | 135.3, 22.496 | 195.6, 22.664 | 245.4, 22.737 | 314.5, 22.911 |
| 7 | 79.9, 22.459 | 129.9, 22.516 | 188.0, 22.626 | 258.9, 22.823 | 315.0, 22.999 |
| 8 | 75.6, 22.388 | 135.4, 22.559 | 191.3, 22.582 | 268.7, 22.757 | 322.6, 22.888 |
| 9 | 76.1, 22.394 | 129.5, 22.506 | 194.1, 22.638 | 269.4, 22.812 | 315.8, 22.970 |
| 10 | 78.8, 22.431 | 131.1, 22.517 | 191.0, 22.554 | 263.0, 22.804 | 319.4, 23.032 |

Straight lines were put through the runs at 300, 500, 725, 950 and 1150 K. They take the two coldest runs, and further ones for as long as the framework stands, no element diffuses and the relaxed frame stays within 3 meV per atom of the coldest's (below). A line's slope is Σ (T − T̄) y / Σ (T − T̄)², where T is the temperature found and Σ (T − T̄)² = 463576 K². With y = ln V, the volume's expansion is 12.500/463576 = 27 ± 2 × 10⁻⁶/K. The same for a, b and c gives 6 ± 1, 6 ± 1 and 14 ± 1 × 10⁻⁶/K. With y the enthalpy in meV, the heat capacity is 130978/463576 = 0.2825 meV/K per atom, or 3.28 ± 0.05 k. The errors are from the blocks' errors, or from the points' scatter about the line where that is larger. These are means over that range with classical nuclei, and a classical harmonic crystal has exactly 3 k.

## Whether it survives

The last frame of each run was relaxed at 0 K, cell and all. A crystal that only vibrated returns to its starting energy, one that gathered defects ends above it, and an end below it is a lower structure or distortion that this box can hold. The framework counts as standing if the order's mean over the atoms is over 0.2 and some element's is over 0.3.

| T (K) | Mg order | Ga order | Ge order | Mean order | Relaxed energy (meV/atom) | Relaxed V (Å³/atom) | Atoms off their sites |
| --- | --- | --- | --- | --- | --- | --- | --- |
| 300 | 0.98 | 0.98 | 0.96 | 0.96 | 0.0 | 22.247 | 0 |
| 500 | 0.97 | 0.96 | 0.93 | 0.94 | 0.0 | 22.246 | 0 |
| 725 | 0.95 | 0.95 | 0.91 | 0.91 | 0.0 | 22.246 | 0 |
| 950 | 0.93 | 0.92 | 0.87 | 0.88 | 0.0 | 22.245 | 0 |
| 1150 | 0.85 | 0.90 | 0.83 | 0.84 | 1.9 | 22.247 | 1 Mg |

The framework stood for 50 ps at 300, 500, 725, 950 and 1150 K. Relaxed at 0 K, the last frame from 300, 500, 725 and 950 K returned to the starting structure. That from 1150 K ended 1.9 meV per atom above the starting structure, with 1 atom more than 0.7 Å from any starting site of its element. No element's own diffusion was resolved while the framework stood.

## Thermal motion

The atoms' paths were followed over the last 40 ps of each run.

The mean squared displacement of Mg, in Å²:

| Time (ps) | 300 K | 500 K | 725 K | 950 K | 1150 K |
| --- | --- | --- | --- | --- | --- |
| 0.05 | 0.052 | 0.093 | 0.130 | 0.184 | 0.218 |
| 0.10 | 0.079 | 0.144 | 0.212 | 0.310 | 0.386 |
| 0.15 | 0.086 | 0.153 | 0.225 | 0.330 | 0.415 |
| 0.26 | 0.113 | 0.204 | 0.307 | 0.433 | 0.539 |
| 0.46 | 0.100 | 0.194 | 0.344 | 0.505 | 0.661 |
| 0.77 | 0.095 | 0.160 | 0.271 | 0.388 | 0.557 |
| 1.33 | 0.090 | 0.171 | 0.287 | 0.457 | 0.622 |
| 2.29 | 0.099 | 0.191 | 0.305 | 0.433 | 0.646 |
| 3.98 | 0.090 | 0.167 | 0.298 | 0.430 | 0.696 |
| 6.02 | 0.110 | 0.167 | 0.293 | 0.439 | 0.775 |
| 8.01 | 0.085 | 0.152 | 0.302 | 0.446 | 0.896 |
| 10.00 | 0.102 | 0.183 | 0.297 | 0.430 | 0.999 |
| 11.98 | 0.101 | 0.172 | 0.314 | 0.456 | 1.054 |
| 13.97 | 0.100 | 0.184 | 0.275 | 0.468 | 1.233 |
| 16.01 | 0.090 | 0.164 | 0.319 | 0.385 | 1.397 |

The mean squared displacement of Ga, in Å²:

| Time (ps) | 300 K | 500 K | 725 K | 950 K | 1150 K |
| --- | --- | --- | --- | --- | --- |
| 0.05 | 0.021 | 0.037 | 0.053 | 0.075 | 0.088 |
| 0.10 | 0.050 | 0.086 | 0.127 | 0.184 | 0.221 |
| 0.15 | 0.068 | 0.117 | 0.176 | 0.258 | 0.317 |
| 0.26 | 0.091 | 0.158 | 0.247 | 0.371 | 0.470 |
| 0.46 | 0.071 | 0.109 | 0.190 | 0.285 | 0.387 |
| 0.77 | 0.067 | 0.108 | 0.182 | 0.262 | 0.351 |
| 1.33 | 0.060 | 0.103 | 0.176 | 0.281 | 0.368 |
| 2.29 | 0.065 | 0.115 | 0.184 | 0.276 | 0.387 |
| 3.98 | 0.061 | 0.108 | 0.176 | 0.257 | 0.362 |
| 6.02 | 0.078 | 0.107 | 0.191 | 0.263 | 0.336 |
| 8.01 | 0.057 | 0.094 | 0.190 | 0.279 | 0.375 |
| 10.00 | 0.070 | 0.115 | 0.181 | 0.271 | 0.366 |
| 11.98 | 0.067 | 0.104 | 0.190 | 0.282 | 0.345 |
| 13.97 | 0.076 | 0.104 | 0.177 | 0.251 | 0.392 |
| 16.01 | 0.063 | 0.102 | 0.205 | 0.273 | 0.370 |

The mean squared displacement of Ge, in Å²:

| Time (ps) | 300 K | 500 K | 725 K | 950 K | 1150 K |
| --- | --- | --- | --- | --- | --- |
| 0.05 | 0.020 | 0.034 | 0.049 | 0.065 | 0.079 |
| 0.10 | 0.041 | 0.069 | 0.101 | 0.135 | 0.169 |
| 0.15 | 0.059 | 0.098 | 0.143 | 0.188 | 0.238 |
| 0.26 | 0.067 | 0.113 | 0.172 | 0.234 | 0.305 |
| 0.46 | 0.045 | 0.070 | 0.117 | 0.160 | 0.202 |
| 0.77 | 0.058 | 0.089 | 0.149 | 0.194 | 0.243 |
| 1.33 | 0.042 | 0.068 | 0.105 | 0.152 | 0.210 |
| 2.29 | 0.049 | 0.077 | 0.125 | 0.172 | 0.231 |
| 3.98 | 0.044 | 0.072 | 0.119 | 0.180 | 0.229 |
| 6.02 | 0.053 | 0.080 | 0.138 | 0.165 | 0.212 |
| 8.01 | 0.047 | 0.074 | 0.129 | 0.180 | 0.223 |
| 10.00 | 0.056 | 0.078 | 0.131 | 0.170 | 0.221 |
| 11.98 | 0.046 | 0.084 | 0.126 | 0.179 | 0.228 |
| 13.97 | 0.053 | 0.077 | 0.124 | 0.168 | 0.232 |
| 16.01 | 0.051 | 0.076 | 0.133 | 0.164 | 0.221 |

U is the variance of an atom's position along one direction, for the atoms that kept to one site, with their mean position over each picosecond within 1 Å of it, and B = 8π²U is the thermal factor that diffraction would measure. Their errors are from the scatter among copies of one site, and from how far the run was off its temperature, and are doubled, since the copies don't move independently. The counts and the furthest move compare an atom's mean position in the last picosecond with that in the first, so they leave out vibration and fast turning. D is a sixth of the slope of the mean squared displacement, between a tenth and four tenths of the run. It is resolved if it's over three times its error, from resampling the atoms, and ten atoms went beyond 2 Å, or if it's over twice its error and five went beyond 6 Å. The element then diffuses if two went beyond 6 Å, and otherwise D is an upper limit. Short of that, it changes place if any atom went beyond 2 Å, and strays if over a quarter of its atoms didn't keep to one site. Otherwise it vibrates, off its site if half its atoms ended over 0.5 Å from any.

| T (K) | Element | Atoms | Kept one site | Median from a site (Å) | U (Å²) | B (Å²) | Over 2 Å | Over 6 Å | Furthest (Å) | D (cm²/s) | Verdict |
| --- | --- | --- | --- | --- | --- | --- | --- | --- | --- | --- | --- |
| 300 | Mg | 16 | 16 | 0.03 | 0.0156 ± 0.0006 | 1.23 ± 0.04 | 0 | 0 | 0.1 | not resolved | vibrates |
| 300 | Ga | 32 | 32 | 0.02 | 0.0109 ± 0.0003 | 0.86 ± 0.02 | 0 | 0 | 0.1 | not resolved | vibrates |
| 300 | Ge | 320 | 320 | 0.02 | 0.0082 ± 0.0001 | 0.65 ± 0.01 | 0 | 0 | 0.1 | not resolved | vibrates |
| 500 | Mg | 16 | 16 | 0.05 | 0.0296 ± 0.0013 | 2.34 ± 0.10 | 0 | 0 | 0.2 | not resolved | vibrates |
| 500 | Ga | 32 | 32 | 0.05 | 0.0182 ± 0.0005 | 1.44 ± 0.04 | 0 | 0 | 0.1 | not resolved | vibrates |
| 500 | Ge | 320 | 320 | 0.03 | 0.0134 ± 0.0001 | 1.06 ± 0.01 | 0 | 0 | 0.2 | not resolved | vibrates |
| 725 | Mg | 16 | 16 | 0.07 | 0.0494 ± 0.0017 | 3.90 ± 0.14 | 0 | 0 | 0.5 | not resolved | vibrates |
| 725 | Ga | 32 | 32 | 0.06 | 0.0300 ± 0.0008 | 2.37 ± 0.07 | 0 | 0 | 0.2 | not resolved | vibrates |
| 725 | Ge | 320 | 320 | 0.03 | 0.0213 ± 0.0003 | 1.69 ± 0.03 | 0 | 0 | 0.6 | not resolved | vibrates |
| 950 | Mg | 16 | 16 | 0.11 | 0.0733 ± 0.0022 | 5.79 ± 0.18 | 0 | 0 | 0.3 | not resolved | vibrates |
| 950 | Ga | 32 | 32 | 0.09 | 0.0449 ± 0.0012 | 3.54 ± 0.09 | 0 | 0 | 0.2 | not resolved | vibrates |
| 950 | Ge | 320 | 320 | 0.05 | 0.0287 ± 0.0004 | 2.27 ± 0.03 | 0 | 0 | 0.3 | not resolved | vibrates |
| 1150 | Mg | 16 | 15 | 0.18 | 0.0972 ± 0.0038 | 7.67 ± 0.30 | 1 | 0 | 4.8 | not resolved | changes place |
| 1150 | Ga | 32 | 32 | 0.11 | 0.0596 ± 0.0017 | 4.70 ± 0.14 | 0 | 0 | 0.3 | not resolved | vibrates |
| 1150 | Ge | 320 | 319 | 0.06 | 0.0368 ± 0.0005 | 2.91 ± 0.04 | 0 | 0 | 0.7 | not resolved | vibrates |

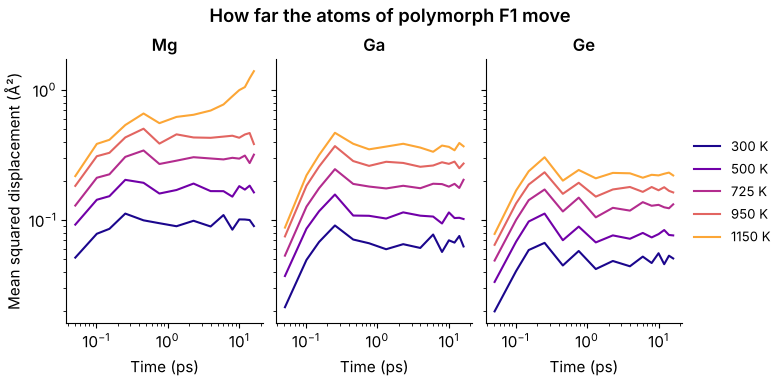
Each element's mean squared displacement against time in polymorph F1, with no defects put in. A level line is bounded motion, such as vibration or a group's turning, and one that keeps rising is hopping, diffusion or the sliding of layers or chains.

## Radial distributions

g(r) is the density of one element's atoms at a distance r from another's, over their mean density. It was gathered in the mean cell in steps of 0.05 Å, and is printed in steps of 0.1 Å from the first that isn't empty.

At 300 K:

| r (Å) | Mg–Mg | Mg–Ga | Mg–Ge | Ga–Ga | Ga–Ge | Ge–Ge |
| --- | --- | --- | --- | --- | --- | --- |
| 2.25 | 0 | 0 | 0 | 0 | 0.01 | 0.01 |
| 2.35 | 0 | 0 | 0 | 0 | 1.12 | 1.31 |
| 2.45 | 0 | 0 | 0.03 | 0 | 6.88 | 7.08 |
| 2.55 | 0 | 0 | 1.07 | 0 | 4.53 | 3.18 |
| 2.65 | 0 | 0 | 5.14 | 0 | 0.67 | 0.23 |
| 2.75 | 0 | 0 | 6.37 | 0 | 0.06 | 0.08 |
| 2.85 | 0 | 0.60 | 2.99 | 0 | 0 | 0.06 |
| 2.95 | 0 | 4.38 | 0.74 | 0 | 0 | 0.04 |
| 3.05 | 0 | 13.20 | 0.09 | 0 | 0 | 0.02 |
| 3.15 | 0 | 22.86 | 0.01 | 0 | 0 | 0.01 |
| 3.25 | 0 | 28.85 | 0 | 0 | 0 | 0 |
| 3.35 | 0 | 24.88 | 0 | 0 | 0 | 0 |
| 3.45 | 0.17 | 13.91 | 0 | 0 | 0 | 0 |
| 3.55 | 0.83 | 5.06 | 0 | 0 | 0 | 0 |
| 3.65 | 2.03 | 1.46 | 0 | 0.45 | 0.01 | 0.01 |
| 3.75 | 8.76 | 0.30 | 0 | 2.33 | 0.11 | 0.18 |
| 3.85 | 18.18 | 0.09 | 0 | 7.80 | 0.46 | 1.28 |
| 3.95 | 30.73 | 0 | 0 | 18.49 | 1.13 | 4.06 |
| 4.05 | 36.71 | 0 | 0 | 21.90 | 1.31 | 5.34 |
| 4.15 | 28.76 | 0 | 0 | 15.34 | 0.91 | 2.92 |
| 4.25 | 15.91 | 0 | 0 | 7.31 | 0.85 | 0.65 |
| 4.35 | 7.10 | 0 | 0.01 | 2.32 | 1.05 | 0.10 |
| 4.45 | 1.22 | 0 | 0.05 | 2.38 | 1.12 | 0.24 |
| 4.55 | 0.20 | 0 | 0.23 | 2.84 | 1.42 | 1.10 |
| 4.65 | 0.10 | 0 | 0.49 | 2.57 | 2.03 | 2.59 |
| 4.75 | 0 | 0 | 0.94 | 1.15 | 2.20 | 3.09 |
| 4.85 | 0 | 0.07 | 1.17 | 0.29 | 1.69 | 1.92 |
| 4.95 | 0 | 1.52 | 1.23 | 0 | 0.72 | 0.68 |
| 5.05 | 0 | 7.43 | 1.07 | 0 | 0.23 | 0.19 |
| 5.15 | 0 | 14.60 | 1.14 | 0 | 0.04 | 0.04 |
| 5.25 | 0 | 13.72 | 1.29 | 0 | 0.01 | 0.01 |
| 5.35 | 0 | 6.18 | 1.25 | 0 | 0.03 | 0.02 |
| 5.45 | 0 | 1.68 | 0.88 | 0 | 0.11 | 0.15 |
| 5.55 | 0 | 0.31 | 0.62 | 0.01 | 0.33 | 0.56 |
| 5.65 | 0 | 0.04 | 0.33 | 0.02 | 0.57 | 1.11 |
| 5.75 | 0 | 0 | 0.15 | 0.28 | 0.70 | 1.14 |
| 5.85 | 0 | 0 | 0.07 | 1.49 | 0.68 | 0.62 |
| 5.95 | 0 | 0.01 | 0.06 | 5.76 | 0.71 | 0.30 |

At 500 K:

| r (Å) | Mg–Mg | Mg–Ga | Mg–Ge | Ga–Ga | Ga–Ge | Ge–Ge |
| --- | --- | --- | --- | --- | --- | --- |
| 2.25 | 0 | 0 | 0 | 0 | 0.10 | 0.07 |
| 2.35 | 0 | 0 | 0.01 | 0 | 1.86 | 1.87 |
| 2.45 | 0 | 0 | 0.20 | 0 | 5.54 | 5.73 |
| 2.55 | 0 | 0 | 1.78 | 0 | 4.19 | 3.51 |
| 2.65 | 0 | 0.04 | 4.31 | 0 | 1.31 | 0.62 |
| 2.75 | 0 | 0.58 | 4.86 | 0 | 0.23 | 0.09 |
| 2.85 | 0 | 2.38 | 2.98 | 0 | 0.02 | 0.06 |
| 2.95 | 0 | 7.02 | 1.53 | 0 | 0 | 0.03 |
| 3.05 | 0.22 | 14.03 | 0.48 | 0 | 0 | 0.02 |
| 3.15 | 0.10 | 18.97 | 0.15 | 0 | 0 | 0.01 |
| 3.25 | 0.60 | 21.68 | 0.02 | 0 | 0 | 0.01 |
| 3.35 | 0.93 | 20.36 | 0.01 | 0 | 0 | 0 |
| 3.45 | 1.23 | 14.57 | 0 | 0.09 | 0 | 0 |
| 3.55 | 3.49 | 8.38 | 0 | 0.56 | 0.02 | 0.02 |
| 3.65 | 7.00 | 4.41 | 0 | 1.55 | 0.05 | 0.10 |
| 3.75 | 11.54 | 1.78 | 0 | 5.07 | 0.20 | 0.54 |
| 3.85 | 17.27 | 0.55 | 0 | 9.10 | 0.54 | 1.73 |
| 3.95 | 22.61 | 0.19 | 0 | 14.08 | 0.95 | 3.48 |
| 4.05 | 25.06 | 0.03 | 0 | 16.81 | 1.11 | 4.14 |
| 4.15 | 25.15 | 0 | 0.01 | 14.07 | 0.98 | 2.92 |
| 4.25 | 18.06 | 0 | 0.02 | 9.32 | 0.98 | 1.27 |
| 4.35 | 8.74 | 0 | 0.06 | 4.31 | 1.01 | 0.48 |
| 4.45 | 5.75 | 0.01 | 0.16 | 2.81 | 1.20 | 0.57 |
| 4.55 | 2.60 | 0 | 0.35 | 2.63 | 1.49 | 1.29 |
| 4.65 | 0.63 | 0.05 | 0.54 | 2.18 | 1.78 | 2.11 |
| 4.75 | 0.47 | 0.14 | 0.75 | 1.39 | 1.86 | 2.41 |
| 4.85 | 0.05 | 0.75 | 0.95 | 0.75 | 1.53 | 1.83 |
| 4.95 | 0 | 3.44 | 1.06 | 0.35 | 0.94 | 0.98 |
| 5.05 | 0 | 7.01 | 1.07 | 0.14 | 0.42 | 0.39 |
| 5.15 | 0 | 10.75 | 1.21 | 0.04 | 0.17 | 0.13 |
| 5.25 | 0 | 10.81 | 1.12 | 0.01 | 0.07 | 0.06 |
| 5.35 | 0 | 7.23 | 1.11 | 0 | 0.07 | 0.10 |
| 5.45 | 0 | 3.43 | 0.92 | 0 | 0.18 | 0.27 |
| 5.55 | 0 | 1.32 | 0.68 | 0.01 | 0.33 | 0.58 |
| 5.65 | 0 | 0.42 | 0.43 | 0.11 | 0.48 | 0.87 |
| 5.75 | 0 | 0.11 | 0.28 | 0.66 | 0.61 | 0.91 |
| 5.85 | 0 | 0.10 | 0.21 | 1.92 | 0.69 | 0.69 |
| 5.95 | 0 | 0.24 | 0.23 | 4.59 | 0.81 | 0.59 |

At 725 K:

| r (Å) | Mg–Mg | Mg–Ga | Mg–Ge | Ga–Ga | Ga–Ge | Ge–Ge |
| --- | --- | --- | --- | --- | --- | --- |
| 2.25 | 0 | 0 | 0.01 | 0 | 0.23 | 0.19 |
| 2.35 | 0 | 0 | 0.05 | 0 | 2.16 | 2.13 |
| 2.45 | 0 | 0 | 0.42 | 0 | 4.61 | 4.93 |
| 2.55 | 0 | 0.08 | 1.79 | 0 | 4.06 | 3.44 |
| 2.65 | 0 | 0.30 | 3.56 | 0 | 1.57 | 1.01 |
| 2.75 | 0 | 1.53 | 3.91 | 0 | 0.45 | 0.19 |
| 2.85 | 0.39 | 3.96 | 3.02 | 0 | 0.09 | 0.06 |
| 2.95 | 0.12 | 7.98 | 1.88 | 0 | 0.03 | 0.03 |
| 3.05 | 1.02 | 12.12 | 0.86 | 0 | 0.01 | 0.02 |
| 3.15 | 0.75 | 17.32 | 0.35 | 0 | 0 | 0.01 |
| 3.25 | 2.39 | 17.59 | 0.16 | 0.02 | 0 | 0.01 |
| 3.35 | 3.29 | 17.48 | 0.06 | 0.07 | 0 | 0.01 |
| 3.45 | 4.96 | 14.30 | 0.02 | 0.35 | 0.01 | 0.02 |
| 3.55 | 6.71 | 8.79 | 0 | 1.38 | 0.03 | 0.06 |
| 3.65 | 8.64 | 6.10 | 0 | 3.44 | 0.09 | 0.26 |
| 3.75 | 10.96 | 3.86 | 0 | 5.57 | 0.26 | 0.78 |
| 3.85 | 12.75 | 1.50 | 0 | 9.73 | 0.53 | 1.84 |
| 3.95 | 18.68 | 0.80 | 0 | 11.99 | 0.83 | 3.01 |
| 4.05 | 19.00 | 0.37 | 0.01 | 13.27 | 1.07 | 3.48 |
| 4.15 | 16.51 | 0.09 | 0.03 | 11.83 | 1.00 | 2.79 |
| 4.25 | 15.45 | 0.06 | 0.06 | 8.90 | 0.98 | 1.63 |
| 4.35 | 11.12 | 0.01 | 0.12 | 6.36 | 1.02 | 0.89 |
| 4.45 | 9.01 | 0.03 | 0.23 | 3.83 | 1.21 | 0.85 |
| 4.55 | 5.22 | 0.09 | 0.41 | 2.59 | 1.42 | 1.31 |
| 4.65 | 3.23 | 0.15 | 0.55 | 2.13 | 1.62 | 1.81 |
| 4.75 | 1.50 | 0.57 | 0.71 | 1.52 | 1.62 | 1.99 |
| 4.85 | 0.86 | 1.58 | 0.75 | 1.09 | 1.42 | 1.74 |
| 4.95 | 0.26 | 3.76 | 0.86 | 0.79 | 1.04 | 1.10 |
| 5.05 | 0.08 | 6.67 | 0.97 | 0.32 | 0.61 | 0.55 |
| 5.15 | 0.12 | 8.26 | 1.05 | 0.15 | 0.31 | 0.25 |
| 5.25 | 0 | 8.93 | 1.08 | 0.04 | 0.19 | 0.14 |
| 5.35 | 0.04 | 6.75 | 1.05 | 0.02 | 0.14 | 0.17 |
| 5.45 | 0 | 4.38 | 0.98 | 0.01 | 0.20 | 0.33 |
| 5.55 | 0 | 2.30 | 0.77 | 0.10 | 0.34 | 0.55 |
| 5.65 | 0 | 1.28 | 0.58 | 0.23 | 0.45 | 0.75 |
| 5.75 | 0 | 0.59 | 0.44 | 0.96 | 0.56 | 0.81 |
| 5.85 | 0.03 | 0.46 | 0.35 | 2.19 | 0.71 | 0.73 |
| 5.95 | 0 | 0.69 | 0.42 | 3.87 | 0.83 | 0.75 |

At 950 K:

| r (Å) | Mg–Mg | Mg–Ga | Mg–Ge | Ga–Ga | Ga–Ge | Ge–Ge |
| --- | --- | --- | --- | --- | --- | --- |
| 2.15 | 0 | 0 | 0 | 0 | 0.03 | 0.01 |
| 2.25 | 0 | 0 | 0 | 0 | 0.50 | 0.39 |
| 2.35 | 0 | 0 | 0.11 | 0 | 2.24 | 2.23 |
| 2.45 | 0 | 0.13 | 0.63 | 0 | 4.00 | 4.21 |
| 2.55 | 0 | 0.40 | 1.97 | 0 | 3.44 | 3.29 |
| 2.65 | 0 | 0.75 | 2.99 | 0 | 1.85 | 1.35 |
| 2.75 | 0 | 2.55 | 3.35 | 0 | 0.76 | 0.36 |
| 2.85 | 0.13 | 4.70 | 2.69 | 0.03 | 0.28 | 0.09 |
| 2.95 | 0.24 | 8.67 | 1.87 | 0 | 0.07 | 0.03 |
| 3.05 | 1.15 | 13.05 | 1.16 | 0.03 | 0.03 | 0.02 |
| 3.15 | 1.72 | 13.98 | 0.65 | 0.03 | 0.01 | 0.02 |
| 3.25 | 3.12 | 15.24 | 0.31 | 0.20 | 0.01 | 0.01 |
| 3.35 | 5.49 | 14.35 | 0.12 | 0.54 | 0.01 | 0.02 |
| 3.45 | 5.80 | 12.38 | 0.09 | 0.98 | 0.02 | 0.05 |
| 3.55 | 7.00 | 10.54 | 0.03 | 1.98 | 0.08 | 0.14 |
| 3.65 | 9.26 | 6.73 | 0.02 | 3.78 | 0.15 | 0.40 |
| 3.75 | 10.42 | 4.61 | 0.01 | 6.42 | 0.31 | 0.94 |
| 3.85 | 13.12 | 2.82 | 0.01 | 8.32 | 0.49 | 1.78 |
| 3.95 | 13.70 | 1.50 | 0.01 | 10.54 | 0.77 | 2.68 |
| 4.05 | 16.07 | 0.86 | 0.02 | 11.49 | 0.92 | 3.03 |
| 4.15 | 16.68 | 0.40 | 0.06 | 10.18 | 1.01 | 2.64 |
| 4.25 | 14.07 | 0.21 | 0.10 | 9.31 | 1.06 | 1.85 |
| 4.35 | 10.63 | 0.13 | 0.16 | 6.83 | 1.08 | 1.22 |
| 4.45 | 8.34 | 0.11 | 0.26 | 4.22 | 1.22 | 1.04 |
| 4.55 | 6.74 | 0.10 | 0.37 | 3.17 | 1.31 | 1.30 |
| 4.65 | 4.63 | 0.31 | 0.52 | 2.53 | 1.47 | 1.65 |
| 4.75 | 2.08 | 0.92 | 0.63 | 1.69 | 1.45 | 1.79 |
| 4.85 | 1.95 | 2.07 | 0.75 | 1.41 | 1.27 | 1.59 |
| 4.95 | 0.65 | 4.03 | 0.88 | 0.84 | 1.04 | 1.15 |
| 5.05 | 0.67 | 6.09 | 0.91 | 0.47 | 0.71 | 0.69 |
| 5.15 | 0.08 | 7.14 | 1.00 | 0.30 | 0.48 | 0.37 |
| 5.25 | 0 | 7.32 | 0.98 | 0.18 | 0.31 | 0.23 |
| 5.35 | 0.04 | 6.07 | 0.97 | 0.08 | 0.24 | 0.23 |
| 5.45 | 0 | 4.68 | 0.92 | 0.10 | 0.26 | 0.35 |
| 5.55 | 0.03 | 2.84 | 0.77 | 0.15 | 0.33 | 0.52 |
| 5.65 | 0 | 2.10 | 0.63 | 0.57 | 0.41 | 0.67 |
| 5.75 | 0.03 | 1.27 | 0.52 | 1.06 | 0.54 | 0.76 |
| 5.85 | 0 | 0.86 | 0.50 | 2.06 | 0.68 | 0.76 |
| 5.95 | 0.06 | 1.10 | 0.48 | 3.56 | 0.83 | 0.81 |

At 1150 K:

| r (Å) | Mg–Mg | Mg–Ga | Mg–Ge | Ga–Ga | Ga–Ge | Ge–Ge |
| --- | --- | --- | --- | --- | --- | --- |
| 2.15 | 0 | 0 | 0 | 0 | 0.05 | 0.03 |
| 2.25 | 0 | 0 | 0.01 | 0 | 0.55 | 0.42 |
| 2.35 | 0 | 0.05 | 0.15 | 0 | 2.12 | 2.17 |
| 2.45 | 0 | 0.09 | 0.81 | 0 | 3.42 | 3.90 |
| 2.55 | 0 | 1.22 | 1.89 | 0 | 3.42 | 3.22 |
| 2.65 | 0 | 2.21 | 2.69 | 0 | 2.01 | 1.53 |
| 2.75 | 0.28 | 4.06 | 3.05 | 0 | 0.93 | 0.50 |
| 2.85 | 0.78 | 7.07 | 2.42 | 0 | 0.38 | 0.15 |
| 2.95 | 1.36 | 9.46 | 1.95 | 0 | 0.16 | 0.05 |
| 3.05 | 1.61 | 10.60 | 1.14 | 0.09 | 0.06 | 0.02 |
| 3.15 | 3.13 | 12.54 | 0.76 | 0.13 | 0.03 | 0.02 |
| 3.25 | 5.06 | 12.92 | 0.52 | 0.48 | 0.01 | 0.02 |
| 3.35 | 4.69 | 12.49 | 0.25 | 0.76 | 0.02 | 0.04 |
| 3.45 | 4.76 | 10.57 | 0.14 | 2.02 | 0.05 | 0.10 |
| 3.55 | 7.40 | 8.24 | 0.08 | 2.63 | 0.08 | 0.22 |
| 3.65 | 8.12 | 6.53 | 0.06 | 4.34 | 0.16 | 0.54 |
| 3.75 | 8.38 | 4.67 | 0.04 | 6.30 | 0.31 | 1.05 |
| 3.85 | 10.69 | 3.42 | 0.03 | 7.78 | 0.53 | 1.75 |
| 3.95 | 11.24 | 2.70 | 0.04 | 9.15 | 0.72 | 2.35 |
| 4.05 | 12.21 | 1.21 | 0.07 | 9.94 | 0.88 | 2.65 |
| 4.15 | 10.19 | 0.81 | 0.10 | 9.69 | 0.98 | 2.48 |
| 4.25 | 11.04 | 0.43 | 0.12 | 8.45 | 1.14 | 1.95 |
| 4.35 | 9.91 | 0.35 | 0.21 | 6.90 | 1.15 | 1.49 |
| 4.45 | 7.89 | 0.35 | 0.34 | 5.24 | 1.19 | 1.29 |
| 4.55 | 6.68 | 0.38 | 0.44 | 3.61 | 1.26 | 1.34 |
| 4.65 | 5.61 | 0.68 | 0.57 | 2.59 | 1.30 | 1.50 |
| 4.75 | 3.38 | 1.50 | 0.72 | 1.89 | 1.33 | 1.57 |
| 4.85 | 2.60 | 2.33 | 0.73 | 1.47 | 1.20 | 1.46 |
| 4.95 | 2.14 | 3.97 | 0.86 | 0.95 | 0.97 | 1.16 |
| 5.05 | 0.88 | 5.15 | 0.93 | 0.54 | 0.79 | 0.80 |
| 5.15 | 0.73 | 5.94 | 0.93 | 0.50 | 0.57 | 0.50 |
| 5.25 | 0.35 | 5.99 | 0.87 | 0.40 | 0.42 | 0.34 |
| 5.35 | 0.37 | 5.55 | 0.86 | 0.24 | 0.33 | 0.31 |
| 5.45 | 0.14 | 4.29 | 0.78 | 0.22 | 0.32 | 0.38 |
| 5.55 | 0.21 | 3.45 | 0.73 | 0.48 | 0.36 | 0.51 |
| 5.65 | 0.27 | 2.39 | 0.66 | 0.70 | 0.45 | 0.62 |
| 5.75 | 0.49 | 1.96 | 0.64 | 1.48 | 0.54 | 0.73 |
| 5.85 | 0.41 | 1.62 | 0.64 | 2.15 | 0.66 | 0.77 |
| 5.95 | 0.63 | 1.47 | 0.58 | 2.87 | 0.77 | 0.84 |

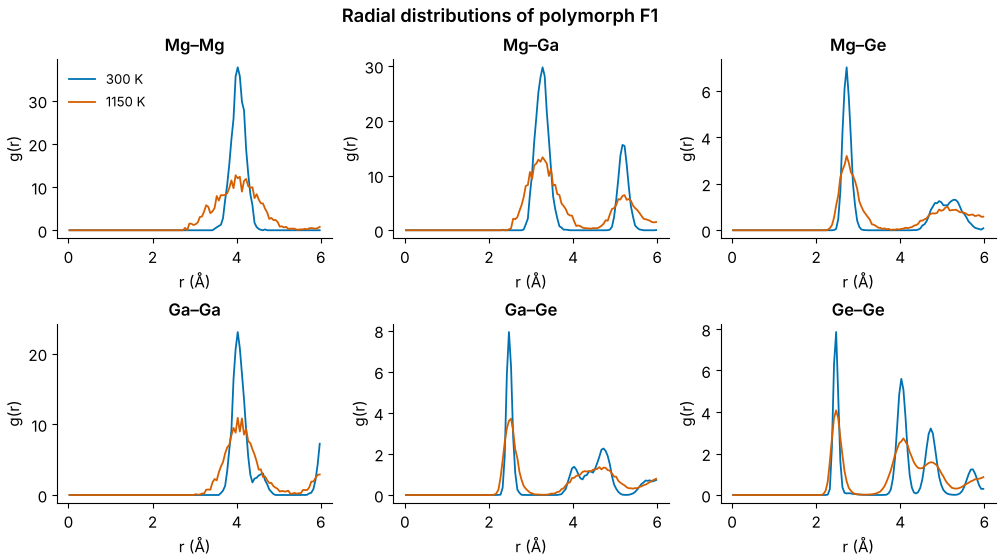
The radial distribution of each pair of elements in polymorph F1, at 300 and 1150 K.

The number of neighbours is the integral of 4πr²ρ g(r) out to the minimum after the first peak, on the finer steps. A peak under 0.8 doesn't count, and a pair is left out unless g(r), smoothed, then falls to under 1 and under 0.6 of the peak within the range gathered.

| T (K) | Pair | Peak (Å) | Height | Minimum (Å) | Of the second round the first | Of the first round the second |
| --- | --- | --- | --- | --- | --- | --- |
| 300 | Mg–Mg | 4.03 | 37.7 | 4.85 | 6.00 | 6.00 |
| 500 | Mg–Mg | 4.12 | 26.1 | 5.00 | 6.00 | 6.00 |
| 725 | Mg–Mg | 4.03 | 19.3 | 5.50 | 6.00 | 6.00 |
| 950 | Mg–Mg | 4.12 | 17.0 | 5.50 | 6.00 | 6.00 |
| 1150 | Mg–Mg | 3.98 | 12.7 | 5.50 | 5.52 | 5.52 |
| 300 | Mg–Ga | 3.28 | 29.8 | 4.05 | 6.00 | 3.00 |
| 500 | Mg–Ga | 3.28 | 22.2 | 4.25 | 6.00 | 3.00 |
| 725 | Mg–Ga | 3.18 | 19.3 | 4.40 | 6.00 | 3.00 |
| 950 | Mg–Ga | 3.23 | 15.7 | 4.50 | 6.01 | 3.01 |
| 1150 | Mg–Ga | 3.28 | 13.3 | 4.45 | 5.82 | 2.91 |
| 300 | Mg–Ge | 2.73 | 7.0 | 3.35 | 6.00 | 0.30 |
| 500 | Mg–Ge | 2.73 | 5.0 | 3.65 | 6.00 | 0.30 |
| 725 | Mg–Ge | 2.73 | 4.0 | 3.75 | 6.00 | 0.30 |
| 950 | Mg–Ge | 2.73 | 3.4 | 3.85 | 6.01 | 0.30 |
| 1150 | Mg–Ge | 2.73 | 3.2 | 3.85 | 6.07 | 0.30 |
| 300 | Ga–Ga | 4.03 | 23.0 | 5.05 | 7.00 | 7.00 |
| 500 | Ga–Ga | 4.08 | 17.4 | 5.40 | 7.00 | 7.00 |
| 725 | Ga–Ga | 4.08 | 13.4 | 5.40 | 7.00 | 7.00 |
| 950 | Ga–Ga | 4.08 | 11.5 | 5.40 | 6.99 | 6.99 |
| 1150 | Ga–Ga | 4.03 | 10.9 | 5.45 | 7.01 | 7.01 |
| 300 | Ga–Ge | 2.48 | 7.9 | 3.05 | 4.00 | 0.40 |
| 500 | Ga–Ge | 2.48 | 6.1 | 3.20 | 4.00 | 0.40 |
| 725 | Ga–Ge | 2.48 | 5.2 | 3.25 | 4.00 | 0.40 |
| 950 | Ga–Ge | 2.48 | 4.1 | 3.25 | 4.00 | 0.40 |
| 1150 | Ga–Ge | 2.53 | 3.7 | 3.30 | 4.00 | 0.40 |
| 300 | Ge–Ge | 2.48 | 7.9 | 3.45 | 3.60 | 3.60 |
| 500 | Ge–Ge | 2.48 | 6.1 | 3.40 | 3.60 | 3.60 |
| 725 | Ge–Ge | 2.48 | 5.1 | 3.30 | 3.59 | 3.59 |
| 950 | Ge–Ge | 2.48 | 4.4 | 3.25 | 3.58 | 3.58 |
| 1150 | Ge–Ge | 2.48 | 4.1 | 3.15 | 3.57 | 3.57 |

## Vibrational spectra

Each element's spectrum is the power of the Fourier transform of its velocities, in overlapping windows of 4 ps, with the frequencies corrected for the time step. For comparison the 1104 harmonic modes of the same box were found at 0 K by finite displacements, up to 9.0 THz, and none is imaginary beyond 0.3i THz. The difference between the two is from expansion and anharmonic motion.

The spectrum of Mg in 1/THz, smoothed by a Gaussian of σ = 0.15 THz, up to 10.1 THz and without the empty rows:

| THz | Harmonic | 300 K | 500 K | 725 K | 950 K | 1150 K |
| --- | --- | --- | --- | --- | --- | --- |
| 0.12 | 0.002 | 0.000 | 0.000 | 0.001 | 0.001 | 0.002 |
| 0.38 | 0.000 | 0.001 | 0.002 | 0.004 | 0.005 | 0.006 |
| 0.62 | 0.003 | 0.007 | 0.006 | 0.011 | 0.013 | 0.013 |
| 0.88 | 0.015 | 0.019 | 0.018 | 0.024 | 0.025 | 0.027 |
| 1.12 | 0.015 | 0.032 | 0.040 | 0.044 | 0.045 | 0.047 |
| 1.38 | 0.033 | 0.045 | 0.063 | 0.056 | 0.056 | 0.055 |
| 1.62 | 0.036 | 0.054 | 0.066 | 0.054 | 0.051 | 0.051 |
| 1.88 | 0.036 | 0.074 | 0.061 | 0.050 | 0.045 | 0.048 |
| 2.12 | 0.085 | 0.081 | 0.055 | 0.045 | 0.040 | 0.044 |
| 2.38 | 0.071 | 0.060 | 0.043 | 0.041 | 0.040 | 0.042 |
| 2.62 | 0.049 | 0.049 | 0.040 | 0.041 | 0.042 | 0.044 |
| 2.88 | 0.041 | 0.044 | 0.038 | 0.038 | 0.043 | 0.052 |
| 3.12 | 0.035 | 0.031 | 0.031 | 0.037 | 0.047 | 0.062 |
| 3.38 | 0.015 | 0.021 | 0.028 | 0.045 | 0.062 | 0.080 |
| 3.62 | 0.010 | 0.027 | 0.044 | 0.070 | 0.093 | 0.101 |
| 3.88 | 0.018 | 0.060 | 0.084 | 0.105 | 0.119 | 0.109 |
| 4.12 | 0.108 | 0.119 | 0.131 | 0.129 | 0.122 | 0.117 |
| 4.38 | 0.181 | 0.155 | 0.134 | 0.119 | 0.123 | 0.129 |
| 4.62 | 0.133 | 0.120 | 0.106 | 0.104 | 0.134 | 0.139 |
| 4.88 | 0.054 | 0.095 | 0.118 | 0.133 | 0.159 | 0.151 |
| 5.12 | 0.108 | 0.119 | 0.159 | 0.175 | 0.178 | 0.159 |
| 5.38 | 0.090 | 0.154 | 0.190 | 0.192 | 0.170 | 0.164 |
| 5.62 | 0.189 | 0.189 | 0.193 | 0.180 | 0.155 | 0.154 |
| 5.88 | 0.337 | 0.175 | 0.170 | 0.157 | 0.139 | 0.141 |
| 6.12 | 0.186 | 0.132 | 0.137 | 0.132 | 0.126 | 0.137 |
| 6.38 | 0.078 | 0.096 | 0.110 | 0.112 | 0.125 | 0.136 |
| 6.62 | 0.067 | 0.080 | 0.094 | 0.109 | 0.136 | 0.146 |
| 6.88 | 0.071 | 0.077 | 0.088 | 0.132 | 0.157 | 0.159 |
| 7.12 | 0.057 | 0.076 | 0.112 | 0.182 | 0.187 | 0.174 |
| 7.38 | 0.037 | 0.115 | 0.164 | 0.216 | 0.210 | 0.185 |
| 7.62 | 0.115 | 0.200 | 0.222 | 0.233 | 0.215 | 0.182 |
| 7.88 | 0.169 | 0.309 | 0.290 | 0.239 | 0.196 | 0.163 |
| 8.12 | 0.334 | 0.383 | 0.307 | 0.210 | 0.159 | 0.139 |
| 8.38 | 0.575 | 0.342 | 0.227 | 0.153 | 0.119 | 0.118 |
| 8.62 | 0.474 | 0.202 | 0.129 | 0.097 | 0.083 | 0.094 |
| 8.88 | 0.159 | 0.086 | 0.072 | 0.062 | 0.060 | 0.069 |
| 9.12 | 0.008 | 0.038 | 0.045 | 0.047 | 0.049 | 0.054 |
| 9.38 | 0.000 | 0.021 | 0.031 | 0.036 | 0.041 | 0.046 |
| 9.62 | 0.000 | 0.016 | 0.024 | 0.028 | 0.032 | 0.036 |
| 9.88 | 0.000 | 0.014 | 0.019 | 0.022 | 0.025 | 0.028 |
| 10.12 | 0.000 | 0.012 | 0.015 | 0.018 | 0.021 | 0.024 |

The spectrum of Ga in 1/THz, smoothed by a Gaussian of σ = 0.15 THz, up to 10.1 THz and without the empty rows:

| THz | Harmonic | 300 K | 500 K | 725 K | 950 K | 1150 K |
| --- | --- | --- | --- | --- | --- | --- |
| 0.12 | 0.005 | 0.000 | 0.000 | 0.001 | 0.001 | 0.001 |
| 0.38 | 0.001 | 0.003 | 0.002 | 0.004 | 0.006 | 0.005 |
| 0.62 | 0.009 | 0.017 | 0.009 | 0.015 | 0.018 | 0.016 |
| 0.88 | 0.035 | 0.041 | 0.032 | 0.036 | 0.038 | 0.047 |
| 1.12 | 0.034 | 0.068 | 0.072 | 0.073 | 0.077 | 0.104 |
| 1.38 | 0.079 | 0.092 | 0.111 | 0.106 | 0.125 | 0.160 |
| 1.62 | 0.080 | 0.114 | 0.136 | 0.146 | 0.176 | 0.208 |
| 1.88 | 0.124 | 0.182 | 0.203 | 0.205 | 0.226 | 0.241 |
| 2.12 | 0.258 | 0.257 | 0.259 | 0.229 | 0.231 | 0.225 |
| 2.38 | 0.255 | 0.240 | 0.219 | 0.213 | 0.207 | 0.185 |
| 2.62 | 0.171 | 0.194 | 0.167 | 0.189 | 0.175 | 0.150 |
| 2.88 | 0.149 | 0.175 | 0.147 | 0.150 | 0.132 | 0.118 |
| 3.12 | 0.175 | 0.141 | 0.119 | 0.113 | 0.092 | 0.092 |
| 3.38 | 0.117 | 0.093 | 0.083 | 0.086 | 0.072 | 0.084 |
| 3.62 | 0.070 | 0.056 | 0.057 | 0.067 | 0.069 | 0.087 |
| 3.88 | 0.028 | 0.047 | 0.055 | 0.068 | 0.073 | 0.090 |
| 4.12 | 0.042 | 0.058 | 0.062 | 0.075 | 0.082 | 0.098 |
| 4.38 | 0.051 | 0.069 | 0.067 | 0.081 | 0.101 | 0.109 |
| 4.62 | 0.062 | 0.072 | 0.079 | 0.096 | 0.130 | 0.125 |
| 4.88 | 0.052 | 0.097 | 0.119 | 0.130 | 0.161 | 0.143 |
| 5.12 | 0.134 | 0.137 | 0.161 | 0.158 | 0.173 | 0.152 |
| 5.38 | 0.156 | 0.161 | 0.184 | 0.164 | 0.163 | 0.154 |
| 5.62 | 0.211 | 0.172 | 0.182 | 0.153 | 0.150 | 0.154 |
| 5.88 | 0.252 | 0.149 | 0.155 | 0.143 | 0.149 | 0.156 |
| 6.12 | 0.121 | 0.128 | 0.135 | 0.142 | 0.149 | 0.161 |
| 6.38 | 0.128 | 0.123 | 0.131 | 0.146 | 0.148 | 0.154 |
| 6.62 | 0.115 | 0.136 | 0.144 | 0.155 | 0.142 | 0.135 |
| 6.88 | 0.118 | 0.166 | 0.147 | 0.153 | 0.136 | 0.124 |
| 7.12 | 0.186 | 0.147 | 0.135 | 0.157 | 0.135 | 0.115 |
| 7.38 | 0.151 | 0.135 | 0.151 | 0.153 | 0.117 | 0.092 |
| 7.62 | 0.140 | 0.158 | 0.153 | 0.118 | 0.085 | 0.064 |
| 7.88 | 0.172 | 0.141 | 0.116 | 0.078 | 0.056 | 0.044 |
| 8.12 | 0.126 | 0.097 | 0.075 | 0.050 | 0.037 | 0.032 |
| 8.38 | 0.112 | 0.057 | 0.040 | 0.030 | 0.026 | 0.026 |
| 8.62 | 0.059 | 0.026 | 0.020 | 0.019 | 0.019 | 0.020 |
| 8.88 | 0.015 | 0.011 | 0.011 | 0.012 | 0.015 | 0.016 |
| 9.12 | 0.001 | 0.006 | 0.008 | 0.009 | 0.013 | 0.013 |
| 9.38 | 0.000 | 0.004 | 0.006 | 0.008 | 0.011 | 0.011 |
| 9.62 | 0.000 | 0.003 | 0.005 | 0.007 | 0.009 | 0.009 |
| 9.88 | 0.000 | 0.003 | 0.004 | 0.006 | 0.007 | 0.008 |
| 10.12 | 0.000 | 0.002 | 0.003 | 0.005 | 0.006 | 0.007 |

The spectrum of Ge in 1/THz, smoothed by a Gaussian of σ = 0.15 THz, up to 10.1 THz and without the empty rows:

| THz | Harmonic | 300 K | 500 K | 725 K | 950 K | 1150 K |
| --- | --- | --- | --- | --- | --- | --- |
| 0.12 | 0.005 | 0.000 | 0.000 | 0.000 | 0.000 | 0.000 |
| 0.38 | 0.001 | 0.002 | 0.001 | 0.003 | 0.003 | 0.002 |
| 0.62 | 0.007 | 0.010 | 0.004 | 0.009 | 0.009 | 0.006 |
| 0.88 | 0.011 | 0.015 | 0.009 | 0.013 | 0.014 | 0.013 |
| 1.12 | 0.010 | 0.025 | 0.024 | 0.024 | 0.027 | 0.034 |
| 1.38 | 0.032 | 0.050 | 0.058 | 0.051 | 0.060 | 0.074 |
| 1.62 | 0.073 | 0.096 | 0.106 | 0.102 | 0.117 | 0.134 |
| 1.88 | 0.126 | 0.158 | 0.162 | 0.166 | 0.181 | 0.209 |
| 2.12 | 0.193 | 0.225 | 0.226 | 0.220 | 0.205 | 0.225 |
| 2.38 | 0.256 | 0.226 | 0.207 | 0.195 | 0.161 | 0.166 |
| 2.62 | 0.143 | 0.150 | 0.133 | 0.137 | 0.134 | 0.156 |
| 2.88 | 0.099 | 0.124 | 0.144 | 0.158 | 0.167 | 0.186 |
| 3.12 | 0.181 | 0.161 | 0.180 | 0.172 | 0.148 | 0.140 |
| 3.38 | 0.193 | 0.133 | 0.130 | 0.106 | 0.077 | 0.068 |
| 3.62 | 0.070 | 0.060 | 0.060 | 0.050 | 0.044 | 0.047 |
| 3.88 | 0.035 | 0.038 | 0.042 | 0.043 | 0.043 | 0.050 |
| 4.12 | 0.046 | 0.042 | 0.040 | 0.045 | 0.047 | 0.056 |
| 4.38 | 0.048 | 0.045 | 0.044 | 0.053 | 0.061 | 0.067 |
| 4.62 | 0.044 | 0.051 | 0.058 | 0.066 | 0.078 | 0.080 |
| 4.88 | 0.063 | 0.060 | 0.073 | 0.078 | 0.086 | 0.092 |
| 5.12 | 0.067 | 0.069 | 0.086 | 0.086 | 0.093 | 0.099 |
| 5.38 | 0.083 | 0.079 | 0.093 | 0.090 | 0.089 | 0.094 |
| 5.62 | 0.099 | 0.079 | 0.085 | 0.079 | 0.081 | 0.083 |
| 5.88 | 0.075 | 0.068 | 0.074 | 0.068 | 0.078 | 0.081 |
| 6.12 | 0.052 | 0.060 | 0.068 | 0.069 | 0.082 | 0.096 |
| 6.38 | 0.055 | 0.061 | 0.075 | 0.087 | 0.117 | 0.128 |
| 6.62 | 0.063 | 0.096 | 0.115 | 0.134 | 0.160 | 0.139 |
| 6.88 | 0.121 | 0.149 | 0.148 | 0.144 | 0.145 | 0.133 |
| 7.12 | 0.187 | 0.125 | 0.115 | 0.114 | 0.144 | 0.191 |
| 7.38 | 0.086 | 0.080 | 0.106 | 0.164 | 0.252 | 0.305 |
| 7.62 | 0.060 | 0.162 | 0.224 | 0.321 | 0.370 | 0.333 |
| 7.88 | 0.180 | 0.361 | 0.383 | 0.407 | 0.335 | 0.227 |
| 8.12 | 0.464 | 0.449 | 0.378 | 0.294 | 0.186 | 0.107 |
| 8.38 | 0.476 | 0.303 | 0.209 | 0.126 | 0.073 | 0.044 |
| 8.62 | 0.230 | 0.118 | 0.068 | 0.039 | 0.028 | 0.022 |
| 8.88 | 0.052 | 0.030 | 0.019 | 0.014 | 0.014 | 0.013 |
| 9.12 | 0.006 | 0.008 | 0.008 | 0.008 | 0.009 | 0.010 |
| 9.38 | 0.000 | 0.003 | 0.004 | 0.005 | 0.007 | 0.008 |
| 9.62 | 0.000 | 0.002 | 0.003 | 0.005 | 0.006 | 0.007 |
| 9.88 | 0.000 | 0.002 | 0.003 | 0.004 | 0.005 | 0.006 |
| 10.12 | 0.000 | 0.002 | 0.003 | 0.004 | 0.004 | 0.005 |

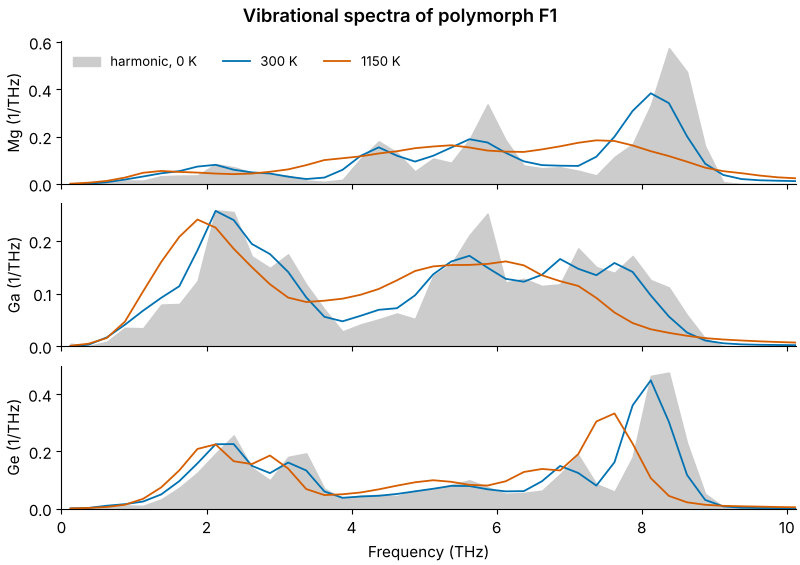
Each element's vibrational spectrum in polymorph F1, from its velocities at 300 and 1150 K, over the harmonic spectrum of the same box at 0 K (grey). Each curve has an area of 1.

Each element's mean frequency is the first moment of its spectrum before smoothing, from 0.2 THz to a quarter above the highest harmonic mode. Broad tails count in it, so it can rise while the peaks fall. The table has it in THz, with the error from the scatter between parts of the run, and its change from the harmonic one.

| Element | Harmonic | 300 K | 500 K | 725 K | 950 K | 1150 K |
| --- | --- | --- | --- | --- | --- | --- |
| Mg | 6.46 | 6.24 ± 0.02 (−3.4%) | 6.13 ± 0.04 (−5.1%) | 6.04 ± 0.02 (−6.5%) | 5.95 ± 0.02 (−7.9%) | 5.90 ± 0.03 (−8.7%) |
| Ga | 4.90 | 4.67 ± 0.05 (−4.8%) | 4.65 ± 0.03 (−5.2%) | 4.58 ± 0.04 (−6.5%) | 4.47 ± 0.03 (−8.9%) | 4.34 ± 0.07 (−11.6%) |
| Ge | 5.61 | 5.48 ± 0.03 (−2.3%) | 5.38 ± 0.04 (−4.0%) | 5.36 ± 0.03 (−4.4%) | 5.32 ± 0.02 (−5.1%) | 5.09 ± 0.01 (−9.2%) |
